# The electronic properties of each polymorph of Cs3MgZnNiF9

The nominal charges in Cs3MgZnNiF9 are Cs +1, Mg +2, Zn +2, Ni +2 and F -1. A search with a learned interatomic potential found its low states, of which a few were chosen to stand for the rest. The states were relaxed in DFT (VASP 6.6.1, r²SCAN+rVV10, PAW, a cutoff of 600 eV, no spin-orbit coupling and no U), keeping their symmetry. They were picked by the potential's energies, as the lowest states of the close polymorphs and of some unlike ones, with samples of the orderings, so some low states are left out. The relaxations used a coarser k-mesh than the final energies and bands. Spins started parallel, so other magnetic orders weren't tried here. A structure is given by its space group, its conventional cell in Å and degrees, and one atom of each site, with its Wyckoff position and fractional coordinates. Wave vectors and meshes refer to the primitive cell that was calculated, which isn't always the one printed. An atom's neighbours are those within 1.2 times the distance of its nearest, with each distance scaled by the two atoms' covalent radii, and any within the sum of those radii.

The states, with their space group (at a looser tolerance than in the listed structures), their energy in meV per atom above the lowest in DFT and in the learned potential, their volume in Å³/atom, and their r²SCAN+rVV10 gap in eV:
F1-8 (an ordering of polymorph F1), C2/m: 0.0, 0.0, 15.87, 3.65, spin-polarised
S5 (one ordering of polymorph F1), P21/m: +0.1, 0.0, 15.88, 3.65, spin-polarised
F1-200 (an ordering of polymorph F1), P1: +2.1, +2.1, 15.85, 3.27, spin-polarised
F1-66 (an ordering of polymorph F1), P1: +2.5, +1.9, 15.90, 3.27, spin-polarised
F2-1 (one ordering of polymorph F2), P1: +4.2, +4.4, 15.45, 3.18, spin-polarised
F2-55 (an ordering of polymorph F2), P1: +6.7, +6.5, 15.48, 3.18, spin-polarised
F1-SQS (a special quasirandom structure of polymorph F1), P1: +8.1, +6.1, 15.91, 3.04, spin-polarised
F2-351 (an ordering of polymorph F2), P1: +8.5, +8.2, 15.48, 3.19, spin-polarised
F3-1 (one ordering of polymorph F3), C2/m: +11.8, +11.1, 15.11, 3.32, spin-polarised
F2-665 (an ordering of polymorph F2), P1: +12.0, +10.2, 15.46, 2.77, spin-polarised
F3-210 (an ordering of polymorph F3), Cm: +12.1, +11.8, 15.13, 3.36, spin-polarised
F3-750 (an ordering of polymorph F3), Cm: +13.7, +12.7, 15.10, 2.94, spin-polarised
F3-1210 (an ordering of polymorph F3), Cm: +15.5, +13.5, 15.12, 2.85, spin-polarised
S1079-b (an ordered state of polymorph S1079), P1: +29.0, +26.8, 17.16, 3.51, spin-polarised
S1079-c (an ordered state of polymorph S1079), P1: +29.2, +27.1, 17.16, 3.51, spin-polarised
S1079-a (an ordered state of polymorph S1079), Cmc21: +29.6, +26.5, 17.19, 3.25, spin-polarised
S1194-b (an ordered state of polymorph S1194), P-1: +37.3, +35.6, 16.30, 3.42, spin-polarised
S1194-a (an ordered state of polymorph S1194), P1: +43.9, +40.9, 16.31, 3.27, spin-polarised
F4-1 (one ordering of polymorph F4), P4/nmm: +47.9, +46.5, 14.58, 3.16, spin-polarised
S1489 (an ordered state), P1: +58.5, +52.4, 17.96, 3.61, spin-polarised
A state whose name ends in a letter was picked for DFT after the first search, and isn't in the final list of states.
DFT failed for 1 more state: 1 ran out of time.

The polymorphs in DFT, with the static energy of the lowest state calculated for each, in meV per atom above the lowest of all and then against the competing mixture:
F1: 0.0, -8.1
F2: +4.2, -3.9
F3: +11.8, +3.6
S1079: +29.0, +20.9
S1194: +37.3, +29.2
F4: +47.9, +39.8
S1489: +58.5, +50.4
Of the potential's leading polymorphs, S927 and S934 have no DFT result.
In static DFT Cs3MgZnNiF9 lies 8.1 meV/atom below MgF2, Cs7Mg6F19, CsZnF3 and CsNiF3, which are DFT's lowest mixture of the solids that the potential put in a mixture at any temperature. With the potential's free energies shifted by DFT, the lowest polymorph with DFT and its free energy above the products in meV per atom are F1 at -8.5 at 100 K, F1 at -9.3 at 300 K, F1 at -9.7 at 450 K, F1 at -9.8 at 600 K and F1 at -9.7 at 900 K. On that basis, at 100 and 300 K Cs3MgZnNiF9 would not split into Cs7Mg6F19, CsNiF3, CsZnF3 and MgF2; at 450 and 900 K it would not split into Cs4Mg3F10, Cs4Zn3F10, CsNiF3 and MgF2; at 600 K it would not split into Cs4Mg3F10, Cs4Ni3F10, Cs4Zn3F10 and MgF2.

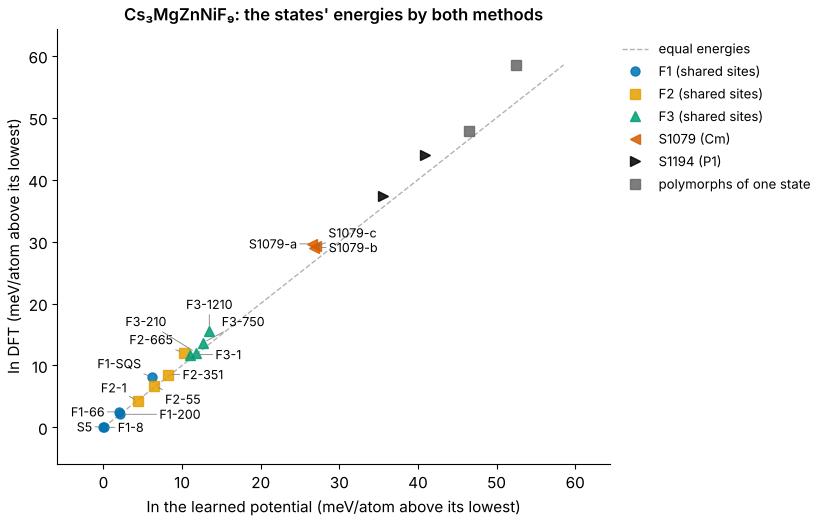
The static energies of the 20 states relaxed in r²SCAN+rVV10 against the learned potential's, by polymorph. DFT puts F1-8 lowest, and the potential's lowest of these, S5, 0.1 meV/atom above it. After a common shift the two differ by 1.5 meV/atom, as a root mean square.

## Each polymorph's properties

Each polymorph has its own properties, averaged over its own orderings and no others. An ordering's share is the potential's, for all the orderings that it stands for, times the Boltzmann factor of what DFT changes in the energy of its cell. Where one ordering's DFT energy is rough, its polymorph keeps the potential's shares, and DFT moves no weight. An error of 1 meV per atom in a large cell is several kT, so DFT's shares can fall on one ordering by chance, and the average under the potential's own shares follows in brackets. The spread is that over the orderings. The polymorphs' properties are for static structures, with no thermal expansion and no shift of the gap by vibrations.

Polymorph F1 at 100 K: F1-8 84%, S5 16%. That is 1.4 effective orderings, and DFT moved 13% of the weight.
volume: 15.87 Å³/atom, spread 0.01 (15.87)
r²SCAN+rVV10 gap: 3.654 eV, spread 0.003 (3.652)
r²SCAN+rVV10 direct gap: 3.654 eV, spread 0.003 (3.653)
net moment: 0.133 μB/atom
mean inverse hole mass: 0.05 per electron mass, spread 0.00 (0.05)
mean inverse electron mass: 0.17 per electron mass, spread 0.00 (0.17)

Polymorph F1 at 200 K: F1-8 80%, S5 19%, F1-200 1.1%. That is 1.5 effective orderings, and DFT moved 7.9% of the weight.
volume: 15.87 Å³/atom, spread 0.01 (15.87)
r²SCAN+rVV10 gap: 3.648 eV, spread 0.045 (3.641)
r²SCAN+rVV10 direct gap: 3.649 eV, spread 0.045 (3.642)
net moment: 0.133 μB/atom
mean inverse hole mass: 0.04 per electron mass, spread 0.00 (0.04)
mean inverse electron mass: 0.17 per electron mass, spread 0.02 (0.16)

Polymorph F1 at 300 K: F1-8 67%, S5 17%, F1-200 12%, F1-66 3.9%. That is 2.0 effective orderings, and DFT moved 11% of the weight.
volume: 15.87 Å³/atom, spread 0.01 (15.87)
r²SCAN+rVV10 gap: 3.592 eV, spread 0.141 (3.558)
r²SCAN+rVV10 direct gap: 3.593 eV, spread 0.141 (3.560)
net moment: 0.133 μB/atom
mean inverse hole mass: 0.04 per electron mass, spread 0.01 (0.04)
mean inverse electron mass: 0.14 per electron mass, spread 0.06 (0.13)

Polymorph F1 at 450 K: F1-200 43%, F1-8 34%, F1-66 14%, S5 9.2%. That is 3.0 effective orderings, and DFT moved 13% of the weight.
volume: 15.87 Å³/atom, spread 0.02 (15.87)
r²SCAN+rVV10 gap: 3.435 eV, spread 0.192 (3.406)
r²SCAN+rVV10 direct gap: 3.437 eV, spread 0.191 (3.408)
net moment: 0.133 μB/atom
mean inverse hole mass: 0.03 per electron mass, spread 0.01 (0.03)
mean inverse electron mass: 0.08 per electron mass, spread 0.08 (0.07)

Polymorph F1 at 600 K: F1-200 63%, F1-66 16%, F1-8 16%, S5 4.3%. That is 2.2 effective orderings, and DFT moved 11% of the weight.
volume: 15.86 Å³/atom, spread 0.02 (15.87)
r²SCAN+rVV10 gap: 3.345 eV, spread 0.155 (3.333)
r²SCAN+rVV10 direct gap: 3.347 eV, spread 0.154 (3.335)
net moment: 0.133 μB/atom
mean inverse hole mass: 0.03 per electron mass, spread 0.01 (0.03)
mean inverse electron mass: 0.04 per electron mass, spread 0.06 (0.04)

Polymorph F1 at 750 K: F1-200 74%, F1-66 15%, F1-8 8.3%, S5 2.3%. That is 1.7 effective orderings, and DFT moved 7.8% of the weight.
volume: 15.86 Å³/atom, spread 0.02 (15.86)
r²SCAN+rVV10 gap: 3.308 eV, spread 0.119 (3.303)
r²SCAN+rVV10 direct gap: 3.310 eV, spread 0.118 (3.305)
net moment: 0.133 μB/atom
mean inverse hole mass: 0.03 per electron mass, spread 0.01 (0.03)
mean inverse electron mass: 0.03 per electron mass, spread 0.05 (0.03)

Polymorph F1 at 900 K: F1-200 80%, F1-66 14%, F1-8 5.0%, S5 1.4%. That is 1.5 effective orderings, and DFT moved 5.7% of the weight.
volume: 15.86 Å³/atom, spread 0.02 (15.86)
r²SCAN+rVV10 gap: 3.291 eV, spread 0.095 (3.289)
r²SCAN+rVV10 direct gap: 3.294 eV, spread 0.094 (3.292)
net moment: 0.133 μB/atom
mean inverse hole mass: 0.03 per electron mass, spread 0.01 (0.02)
mean inverse electron mass: 0.02 per electron mass, spread 0.04 (0.02)

Polymorph F1 at 1050 K: F1-200 84%, F1-66 12%, F1-8 3.4%. That is 1.4 effective orderings, and DFT moved 4.3% of the weight.
volume: 15.86 Å³/atom, spread 0.02 (15.86)
r²SCAN+rVV10 gap: 3.283 eV, spread 0.079 (3.282)
r²SCAN+rVV10 direct gap: 3.286 eV, spread 0.078 (3.285)
net moment: 0.133 μB/atom
mean inverse hole mass: 0.03 per electron mass, spread 0.01 (0.02)
mean inverse electron mass: 0.02 per electron mass, spread 0.03 (0.02)

Polymorph F1 at 1200 K: F1-200 86%, F1-66 11%, F1-8 2.4%. That is 1.3 effective orderings, and DFT moved 3.4% of the weight.
volume: 15.85 Å³/atom, spread 0.02 (15.86)
r²SCAN+rVV10 gap: 3.279 eV, spread 0.067 (3.278)
r²SCAN+rVV10 direct gap: 3.281 eV, spread 0.067 (3.281)
net moment: 0.133 μB/atom
mean inverse hole mass: 0.03 per electron mass, spread 0.01 (0.02)
mean inverse electron mass: 0.01 per electron mass, spread 0.03 (0.01)

Polymorph F1 at 1500 K: F1-200 89%, F1-66 8.9%, F1-8 1.5%. That is 1.2 effective orderings, and DFT moved 2.3% of the weight.
volume: 15.85 Å³/atom, spread 0.02 (15.85)
r²SCAN+rVV10 gap: 3.274 eV, spread 0.053 (3.274)
r²SCAN+rVV10 direct gap: 3.277 eV, spread 0.053 (3.276)
net moment: 0.133 μB/atom
mean inverse hole mass: 0.03 per electron mass, spread 0.00 (0.03)
mean inverse electron mass: 0.01 per electron mass, spread 0.02 (0.01)

Polymorph F1 at 1800 K: F1-200 91%, F1-66 7.7%, F1-8 1.1%. That is 1.2 effective orderings, and DFT moved 1.6% of the weight.
volume: 15.85 Å³/atom, spread 0.01 (15.85)
r²SCAN+rVV10 gap: 3.272 eV, spread 0.045 (3.272)
r²SCAN+rVV10 direct gap: 3.275 eV, spread 0.045 (3.275)
net moment: 0.133 μB/atom
mean inverse hole mass: 0.03 per electron mass, spread 0.00 (0.03)
mean inverse electron mass: 0.01 per electron mass, spread 0.02 (0.01)

Polymorph F2 at 100 K: F2-1 100%. That is 1.0 effective orderings, and DFT moved 0.1% of the weight.
volume: 15.45 Å³/atom, spread 0.00 (15.45)
r²SCAN+rVV10 gap: 3.181 eV
r²SCAN+rVV10 direct gap: 3.181 eV
net moment: 0.133 μB/atom
mean inverse hole mass: 0.00 per electron mass
mean inverse electron mass: 0.01 per electron mass

Polymorph F2 at 200 K: F2-1 99%, F2-55 1.3%. That is 1.0 effective orderings, and DFT moved 4.0% of the weight.
volume: 15.45 Å³/atom, spread 0.00 (15.45)
r²SCAN+rVV10 gap: 3.181 eV, spread 0.000 (3.181)
r²SCAN+rVV10 direct gap: 3.181 eV, spread 0.000 (3.181)
net moment: 0.133 μB/atom
mean inverse hole mass: 0.00 per electron mass, spread 0.00 (0.00)
mean inverse electron mass: 0.01 per electron mass, spread 0.00 (0.01)

Polymorph F2 at 300 K: F2-1 92%, F2-55 7.7%. That is 1.2 effective orderings, and DFT moved 11% of the weight.
volume: 15.45 Å³/atom, spread 0.01 (15.45)
r²SCAN+rVV10 gap: 3.181 eV, spread 0.001 (3.180)
r²SCAN+rVV10 direct gap: 3.181 eV, spread 0.001 (3.181)
net moment: 0.133 μB/atom
mean inverse hole mass: 0.00 per electron mass, spread 0.00 (0.00)
mean inverse electron mass: 0.01 per electron mass, spread 0.00 (0.01)

Polymorph F2 at 450 K: F2-1 71%, F2-55 23%, F2-351 5.9%. That is 1.8 effective orderings, and DFT moved 16% of the weight.
volume: 15.46 Å³/atom, spread 0.01 (15.46)
r²SCAN+rVV10 gap: 3.180 eV, spread 0.012 (3.175)
r²SCAN+rVV10 direct gap: 3.181 eV, spread 0.012 (3.175)
net moment: 0.133 μB/atom
mean inverse hole mass: 0.00 per electron mass, spread 0.00 (0.00)
mean inverse electron mass: 0.01 per electron mass, spread 0.01 (0.01)

Polymorph F2 at 600 K: F2-1 49%, F2-55 34%, F2-351 16%. That is 2.6 effective orderings, and DFT moved 14% of the weight.
volume: 15.46 Å³/atom, spread 0.01 (15.47)
r²SCAN+rVV10 gap: 3.178 eV, spread 0.037 (3.156)
r²SCAN+rVV10 direct gap: 3.178 eV, spread 0.037 (3.156)
net moment: 0.133 μB/atom
mean inverse hole mass: 0.00 per electron mass, spread 0.00 (0.01)
mean inverse electron mass: 0.01 per electron mass, spread 0.01 (0.02)

Polymorph F2 at 750 K: F2-55 38%, F2-1 34%, F2-351 26%, F2-665 3.0%. That is 3.1 effective orderings, and DFT moved 12% of the weight.
volume: 15.47 Å³/atom, spread 0.01 (15.47)
r²SCAN+rVV10 gap: 3.169 eV, spread 0.070 (3.127)
r²SCAN+rVV10 direct gap: 3.170 eV, spread 0.070 (3.128)
net moment: 0.133 μB/atom
mean inverse hole mass: 0.01 per electron mass, spread 0.01 (0.01)
mean inverse electron mass: 0.02 per electron mass, spread 0.01 (0.02)

Polymorph F2 at 900 K: F2-55 37%, F2-351 32%, F2-1 24%, F2-665 6.6%. That is 3.3 effective orderings, and DFT moved 14% of the weight.
volume: 15.47 Å³/atom, spread 0.01 (15.47)
r²SCAN+rVV10 gap: 3.155 eV, spread 0.103 (3.097)
r²SCAN+rVV10 direct gap: 3.155 eV, spread 0.103 (3.098)
net moment: 0.133 μB/atom
mean inverse hole mass: 0.01 per electron mass, spread 0.01 (0.01)
mean inverse electron mass: 0.02 per electron mass, spread 0.01 (0.02)

Polymorph F2 at 1050 K: F2-351 36%, F2-55 35%, F2-1 18%, F2-665 11%. That is 3.4 effective orderings, and DFT moved 16% of the weight.
volume: 15.47 Å³/atom, spread 0.01 (15.47)
r²SCAN+rVV10 gap: 3.136 eV, spread 0.130 (3.070)
r²SCAN+rVV10 direct gap: 3.137 eV, spread 0.130 (3.070)
net moment: 0.133 μB/atom
mean inverse hole mass: 0.01 per electron mass, spread 0.01 (0.01)
mean inverse electron mass: 0.02 per electron mass, spread 0.01 (0.03)

Polymorph F2 at 1200 K: F2-351 38%, F2-55 32%, F2-665 16%, F2-1 14%. That is 3.4 effective orderings, and DFT moved 17% of the weight.
volume: 15.47 Å³/atom, spread 0.01 (15.47)
r²SCAN+rVV10 gap: 3.116 eV, spread 0.152 (3.046)
r²SCAN+rVV10 direct gap: 3.117 eV, spread 0.152 (3.047)
net moment: 0.133 μB/atom
mean inverse hole mass: 0.01 per electron mass, spread 0.01 (0.01)
mean inverse electron mass: 0.02 per electron mass, spread 0.01 (0.03)

Polymorph F2 at 1500 K: F2-351 38%, F2-55 27%, F2-665 25%, F2-1 9.3%. That is 3.4 effective orderings, and DFT moved 16% of the weight.
volume: 15.47 Å³/atom, spread 0.01 (15.47)
r²SCAN+rVV10 gap: 3.077 eV, spread 0.180 (3.009)
r²SCAN+rVV10 direct gap: 3.078 eV, spread 0.180 (3.010)
net moment: 0.133 μB/atom
mean inverse hole mass: 0.01 per electron mass, spread 0.01 (0.01)
mean inverse electron mass: 0.03 per electron mass, spread 0.01 (0.03)

Polymorph F2 at 1800 K: F2-351 37%, F2-665 33%, F2-55 23%, F2-1 6.7%. That is 3.3 effective orderings, and DFT moved 15% of the weight.
volume: 15.47 Å³/atom, spread 0.01 (15.47)
r²SCAN+rVV10 gap: 3.045 eV, spread 0.196 (2.984)
r²SCAN+rVV10 direct gap: 3.046 eV, spread 0.196 (2.984)
net moment: 0.133 μB/atom
mean inverse hole mass: 0.01 per electron mass, spread 0.01 (0.01)
mean inverse electron mass: 0.03 per electron mass, spread 0.01 (0.03)

Polymorph F3 at 100 K: F3-210 97%, F3-1 3.0%. That is 1.1 effective orderings, and DFT moved 27% of the weight.
volume: 15.13 Å³/atom, spread 0.00 (15.12)
r²SCAN+rVV10 gap: 3.363 eV, spread 0.009 (3.347)
r²SCAN+rVV10 direct gap: 3.372 eV, spread 0.009 (3.356)
net moment: 0.133 μB/atom
mean inverse hole mass: 0.03 per electron mass, spread 0.00 (0.03)
mean inverse electron mass: 0.01 per electron mass, spread 0.02 (0.04)

Polymorph F3 at 200 K: F3-210 96%, F3-1 3.0%, F3-750 1.4%. That is 1.1 effective orderings, and DFT moved 18% of the weight.
volume: 15.13 Å³/atom, spread 0.00 (15.12)
r²SCAN+rVV10 gap: 3.357 eV, spread 0.051 (3.301)
r²SCAN+rVV10 direct gap: 3.366 eV, spread 0.052 (3.309)
net moment: 0.133 μB/atom
mean inverse hole mass: 0.03 per electron mass, spread 0.00 (0.03)
mean inverse electron mass: 0.01 per electron mass, spread 0.02 (0.02)

Polymorph F3 at 300 K: F3-210 90%, F3-750 7.6%, F3-1 2.7%. That is 1.2 effective orderings, and DFT moved 25% of the weight.
volume: 15.12 Å³/atom, spread 0.01 (15.12)
r²SCAN+rVV10 gap: 3.331 eV, spread 0.114 (3.228)
r²SCAN+rVV10 direct gap: 3.339 eV, spread 0.116 (3.234)
net moment: 0.133 μB/atom
mean inverse hole mass: 0.03 per electron mass, spread 0.00 (0.03)
mean inverse electron mass: 0.01 per electron mass, spread 0.03 (0.03)

Polymorph F3 at 450 K: F3-210 76%, F3-750 20%, F3-1 2.2%, F3-1210 1.1%. That is 1.6 effective orderings, and DFT moved 27% of the weight.
volume: 15.12 Å³/atom, spread 0.01 (15.12)
r²SCAN+rVV10 gap: 3.271 eV, spread 0.177 (3.148)
r²SCAN+rVV10 direct gap: 3.278 eV, spread 0.180 (3.153)
net moment: 0.133 μB/atom
mean inverse hole mass: 0.03 per electron mass, spread 0.01 (0.03)
mean inverse electron mass: 0.02 per electron mass, spread 0.03 (0.04)

Polymorph F3 at 600 K: F3-210 64%, F3-750 31%, F3-1210 3.4%, F3-1 1.8%. That is 2.0 effective orderings, and DFT moved 24% of the weight.
volume: 15.12 Å³/atom, spread 0.01 (15.12)
r²SCAN+rVV10 gap: 3.216 eV, spread 0.206 (3.101)
r²SCAN+rVV10 direct gap: 3.221 eV, spread 0.210 (3.105)
net moment: 0.133 μB/atom
mean inverse hole mass: 0.03 per electron mass, spread 0.01 (0.04)
mean inverse electron mass: 0.03 per electron mass, spread 0.03 (0.04)

Polymorph F3 at 750 K: F3-210 55%, F3-750 37%, F3-1210 6.5%, F3-1 1.5%. That is 2.3 effective orderings, and DFT moved 21% of the weight.
volume: 15.12 Å³/atom, spread 0.01 (15.11)
r²SCAN+rVV10 gap: 3.172 eV, spread 0.218 (3.072)
r²SCAN+rVV10 direct gap: 3.177 eV, spread 0.223 (3.075)
net moment: 0.133 μB/atom
mean inverse hole mass: 0.03 per electron mass, spread 0.01 (0.04)
mean inverse electron mass: 0.03 per electron mass, spread 0.03 (0.05)

Polymorph F3 at 900 K: F3-210 48%, F3-750 41%, F3-1210 10%, F3-1 1.3%. That is 2.5 effective orderings, and DFT moved 18% of the weight.
volume: 15.12 Å³/atom, spread 0.01 (15.11)
r²SCAN+rVV10 gap: 3.139 eV, spread 0.222 (3.052)
r²SCAN+rVV10 direct gap: 3.144 eV, spread 0.227 (3.055)
net moment: 0.133 μB/atom
mean inverse hole mass: 0.03 per electron mass, spread 0.01 (0.04)
mean inverse electron mass: 0.04 per electron mass, spread 0.03 (0.05)

Polymorph F3 at 1050 K: F3-750 43%, F3-210 43%, F3-1210 13%, F3-1 1.1%. That is 2.6 effective orderings, and DFT moved 15% of the weight.
volume: 15.12 Å³/atom, spread 0.01 (15.11)
r²SCAN+rVV10 gap: 3.114 eV, spread 0.223 (3.038)
r²SCAN+rVV10 direct gap: 3.118 eV, spread 0.227 (3.041)
net moment: 0.133 μB/atom
mean inverse hole mass: 0.04 per electron mass, spread 0.01 (0.04)
mean inverse electron mass: 0.04 per electron mass, spread 0.03 (0.05)

Polymorph F3 at 1200 K: F3-750 44%, F3-210 39%, F3-1210 16%, F3-1 1.0%. That is 2.7 effective orderings, and DFT moved 13% of the weight.
volume: 15.11 Å³/atom, spread 0.01 (15.11)
r²SCAN+rVV10 gap: 3.095 eV, spread 0.221 (3.028)
r²SCAN+rVV10 direct gap: 3.098 eV, spread 0.225 (3.030)
net moment: 0.133 μB/atom
mean inverse hole mass: 0.04 per electron mass, spread 0.01 (0.04)
mean inverse electron mass: 0.04 per electron mass, spread 0.03 (0.05)

Polymorph F3 at 1500 K: F3-750 45%, F3-210 33%, F3-1210 20%. That is 2.8 effective orderings, and DFT moved 12% of the weight.
volume: 15.11 Å³/atom, spread 0.01 (15.11)
r²SCAN+rVV10 gap: 3.066 eV, spread 0.217 (3.013)
r²SCAN+rVV10 direct gap: 3.070 eV, spread 0.221 (3.016)
net moment: 0.133 μB/atom
mean inverse hole mass: 0.04 per electron mass, spread 0.02 (0.04)
mean inverse electron mass: 0.05 per electron mass, spread 0.03 (0.05)

Polymorph F3 at 1800 K: F3-750 45%, F3-210 30%, F3-1210 24%. That is 2.8 effective orderings, and DFT moved 10% of the weight.
volume: 15.11 Å³/atom, spread 0.01 (15.11)
r²SCAN+rVV10 gap: 3.048 eV, spread 0.212 (3.004)
r²SCAN+rVV10 direct gap: 3.050 eV, spread 0.216 (3.006)
net moment: 0.133 μB/atom
mean inverse hole mass: 0.04 per electron mass, spread 0.02 (0.04)
mean inverse electron mass: 0.05 per electron mass, spread 0.03 (0.05)

Polymorph S1079, which is taken as one ordered structure, from its state S1079-a:
volume: 17.19 Å³/atom
r²SCAN+rVV10 gap: 3.255 eV
r²SCAN+rVV10 direct gap: 3.256 eV
net moment: 0.133 μB/atom
mean inverse hole mass: 0.15 per electron mass
mean inverse electron mass: 0.07 per electron mass

Polymorph S1194, which is taken as one ordered structure, from its state S1194-a:
volume: 16.31 Å³/atom
r²SCAN+rVV10 gap: 3.265 eV
r²SCAN+rVV10 direct gap: 3.271 eV
net moment: 0.133 μB/atom
mean inverse hole mass: 0.00 per electron mass
mean inverse electron mass: 0.06 per electron mass

Polymorph F4, from its one ordering with a weight in DFT, F4-1:
volume: 14.58 Å³/atom
r²SCAN+rVV10 gap: 3.161 eV
r²SCAN+rVV10 direct gap: 3.161 eV
net moment: 0.133 μB/atom
mean inverse hole mass: 0.06 per electron mass
mean inverse electron mass: 0.38 per electron mass

Polymorph S1489, which is taken as one ordered structure:
volume: 17.96 Å³/atom
r²SCAN+rVV10 gap: 3.613 eV
r²SCAN+rVV10 direct gap: 3.637 eV
net moment: 0.133 μB/atom
mean inverse hole mass: 0.05 per electron mass
mean inverse electron mass: 0.02 per electron mass

The average r²SCAN+rVV10 gap of polymorph F1 at 300 K, as each ordering's share times its value:
F1-8: 0.6707 × 3.655 = 2.4513
S5: 0.1702 × 3.647 = 0.6206
F1-200: 0.1203 × 3.267 = 0.3930
F1-66: 0.0387 × 3.265 = 0.1265
The sum is 3.5914 over shares of 0.9999, which gives 3.592 eV.

The average r²SCAN+rVV10 gap of polymorph F1 at 900 K, as each ordering's share times its value:
F1-200: 0.7997 × 3.267 = 2.6125
F1-66: 0.1361 × 3.265 = 0.4444
F1-8: 0.0501 × 3.655 = 0.1831
S5: 0.0141 × 3.647 = 0.0514
The sum is 3.2914 over shares of 1.0000, which gives 3.291 eV.

The average r²SCAN+rVV10 gap of polymorph F2 at 300 K, as each ordering's share times its value:
F2-1: 0.9177 × 3.181 = 2.9193
F2-55: 0.0772 × 3.179 = 0.2454
F2-351: 0.0051 × 3.186 = 0.0164
The sum is 3.1810 over shares of 1.0000, which gives 3.181 eV.

The average r²SCAN+rVV10 gap of polymorph F2 at 900 K, as each ordering's share times its value:
F2-55: 0.3717 × 3.179 = 1.1815
F2-351: 0.3204 × 3.186 = 1.0207
F2-1: 0.2422 × 3.181 = 0.7705
F2-665: 0.0657 × 2.768 = 0.1819
The sum is 3.1546 over shares of 1.0000, which gives 3.155 eV.

The average r²SCAN+rVV10 gap of polymorph F3 at 300 K, as each ordering's share times its value:
F3-210: 0.8962 × 3.365 = 3.0154
F3-750: 0.0759 × 2.939 = 0.2229
F3-1: 0.0271 × 3.317 = 0.0897
F3-1210: 0.0009 × 2.852 = 0.0026
The sum is 3.3307 over shares of 1.0000, which gives 3.331 eV.

The average r²SCAN+rVV10 gap of polymorph F3 at 900 K, as each ordering's share times its value:
F3-210: 0.4795 × 3.365 = 1.6134
F3-750: 0.4093 × 2.939 = 1.2028
F3-1210: 0.0984 × 2.852 = 0.2805
F3-1: 0.0129 × 3.317 = 0.0427
The sum is 3.1393 over shares of 1.0000, which gives 3.139 eV.

The mean density of states of polymorph F1 at 300 K, per eV and atom, every 0.2 eV from -8 eV, with each ordering's valence top or Fermi level at 0:
0.00 0.00 0.00 0.00 0.05 0.56 1.56 1.12 1.33 1.24 0.63 0.62 0.80 0.38 0.43 1.09 1.27 0.71 0.79 1.11 0.70 1.25 1.55 1.19 1.39 1.92 1.74 1.69 0.97 0.42 0.49 0.29 0.07 0.01 0.06 0.55 0.41 0.35 0.31 0.33 0.59 0.05 0.00 0.00 0.00 0.00 0.00 0.00 0.00 0.00 0.00 0.00 0.00 0.00 0.00 0.00 0.02 0.02 0.29 0.33 0.01 0.00 0.00 0.01 0.02 0.04 0.09 0.07 0.06 0.06 0.08

The mean density of states of polymorph F1 at 900 K, per eV and atom, every 0.2 eV from -8 eV, with each ordering's valence top or Fermi level at 0:
0.00 0.00 0.00 0.00 0.05 0.56 1.52 1.11 1.34 1.21 0.62 0.64 0.81 0.55 0.51 0.92 1.19 0.77 0.79 1.00 0.81 1.26 1.50 1.29 1.31 1.76 1.85 1.74 0.88 0.40 0.60 0.20 0.17 0.04 0.21 0.53 0.37 0.28 0.41 0.30 0.48 0.04 0.00 0.00 0.00 0.00 0.00 0.00 0.00 0.00 0.00 0.00 0.00 0.00 0.00 0.00 0.09 0.07 0.22 0.28 0.01 0.00 0.00 0.00 0.01 0.03 0.06 0.08 0.06 0.13 0.10

The mean density of states of polymorph F2 at 300 K, per eV and atom, every 0.2 eV from -8 eV, with each ordering's valence top or Fermi level at 0:
0.00 0.00 0.00 0.00 0.10 0.63 1.24 1.22 1.28 1.19 0.75 0.45 1.03 0.63 0.63 1.07 1.03 0.50 0.89 1.15 1.02 1.01 1.04 0.99 1.53 1.98 2.01 2.06 0.66 0.60 0.60 0.04 0.01 0.19 0.24 0.43 0.31 0.38 0.36 0.28 0.44 0.03 0.00 0.00 0.00 0.00 0.00 0.00 0.00 0.00 0.00 0.00 0.00 0.00 0.00 0.02 0.13 0.02 0.20 0.28 0.01 0.00 0.00 0.00 0.01 0.04 0.05 0.05 0.09 0.18 0.20 0.04 0.01 0.05 0.09 0.08 0.20 0.40 0.43 0.62 0.74 0.77 0.47 0.47 0.49 0.47 0.48 0.58 0.51 0.39 0.48 0.56 0.48

The mean density of states of polymorph F2 at 900 K, per eV and atom, every 0.2 eV from -8 eV, with each ordering's valence top or Fermi level at 0:
0.00 0.00 0.00 0.00 0.06 0.47 1.17 1.16 1.33 1.33 0.91 0.54 0.66 0.50 0.66 1.01 1.27 0.81 0.82 0.92 0.86 1.05 1.01 0.88 1.38 2.01 2.20 2.18 1.22 0.37 0.27 0.15 0.07 0.24 0.34 0.40 0.31 0.31 0.45 0.23 0.40 0.03 0.00 0.00 0.00 0.00 0.00 0.00 0.00 0.00 0.00 0.00 0.00 0.00 0.00 0.03 0.16 0.05 0.17 0.24 0.01 0.00 0.00 0.01 0.03 0.06 0.05 0.03 0.08 0.11 0.12 0.08 0.05 0.05 0.11 0.13 0.19 0.36 0.40 0.58 0.73 0.76 0.54 0.47 0.46 0.45 0.48 0.53 0.52 0.42 0.43 0.58 0.59

The mean density of states of polymorph F3 at 300 K, per eV and atom, every 0.2 eV from -8 eV, with each ordering's valence top or Fermi level at 0:
0.00 0.00 0.00 0.00 0.00 0.02 0.20 0.72 1.37 1.15 1.31 1.20 0.94 0.51 0.57 0.61 0.92 1.31 0.80 0.62 0.80 0.85 1.00 0.80 0.83 1.50 2.02 2.15 2.24 1.62 0.57 0.18 0.46 0.10 0.17 0.56 0.58 0.30 0.12 0.39 0.51 0.03 0.00 0.00 0.00 0.00 0.00 0.00 0.00 0.00 0.00 0.00 0.00 0.00 0.00 0.01 0.02 0.23 0.36 0.05 0.00 0.00 0.00 0.01 0.01 0.03 0.03 0.04 0.03 0.06 0.12 0.10 0.08 0.09 0.08 0.08 0.09 0.15 0.24 0.33 0.38 0.45 0.65 0.68 0.61 0.51 0.46 0.44 0.45 0.56 0.57 0.45 0.49 0.65 0.78 0.51

The mean density of states of polymorph F3 at 900 K, per eV and atom, every 0.2 eV from -8 eV, with each ordering's valence top or Fermi level at 0:
0.00 0.00 0.00 0.00 0.00 0.02 0.21 0.73 1.37 1.13 1.30 1.19 0.94 0.57 0.57 0.62 0.89 1.20 0.80 0.65 0.84 0.91 0.98 0.80 0.86 1.47 1.97 2.14 2.21 1.56 0.57 0.26 0.51 0.15 0.25 0.51 0.50 0.27 0.21 0.38 0.42 0.02 0.00 0.00 0.00 0.00 0.00 0.00 0.00 0.00 0.00 0.00 0.00 0.00 0.01 0.05 0.05 0.21 0.29 0.06 0.00 0.00 0.00 0.00 0.01 0.02 0.03 0.05 0.04 0.07 0.10 0.10 0.09 0.09 0.08 0.09 0.11 0.15 0.24 0.34 0.38 0.46 0.65 0.67 0.61 0.51 0.46 0.43 0.45 0.56 0.56 0.45 0.48 0.66 0.78 0.51

The mean density of states of polymorph F4 at 300 K, per eV and atom, every 0.2 eV from -8 eV, with each ordering's valence top or Fermi level at 0:
0.00 0.00 0.00 0.00 0.00 0.00 0.00 0.02 0.14 0.36 0.66 1.59 1.46 1.26 1.36 0.93 0.37 0.50 1.33 1.33 0.34 0.62 0.54 0.54 0.71 0.80 0.91 1.40 2.07 2.13 2.42 1.99 1.28 0.24 0.06 0.41 0.82 0.27 0.09 0.25 0.72 0.05 0.00 0.00 0.00 0.00 0.00 0.00 0.00 0.00 0.00 0.00 0.00 0.00 0.00 0.01 0.10 0.24 0.30 0.03 0.00 0.00 0.00 0.00 0.01 0.01 0.03 0.05 0.03 0.05 0.05

The mean density of states of polymorph F4 at 900 K, per eV and atom, every 0.2 eV from -8 eV, with each ordering's valence top or Fermi level at 0:
0.00 0.00 0.00 0.00 0.00 0.00 0.00 0.02 0.14 0.36 0.66 1.59 1.46 1.26 1.36 0.93 0.37 0.50 1.33 1.33 0.34 0.62 0.54 0.54 0.71 0.80 0.91 1.40 2.07 2.13 2.42 1.99 1.28 0.24 0.06 0.41 0.82 0.27 0.09 0.25 0.72 0.05 0.00 0.00 0.00 0.00 0.00 0.00 0.00 0.00 0.00 0.00 0.00 0.00 0.00 0.01 0.10 0.24 0.30 0.03 0.00 0.00 0.00 0.00 0.01 0.01 0.03 0.05 0.03 0.05 0.05

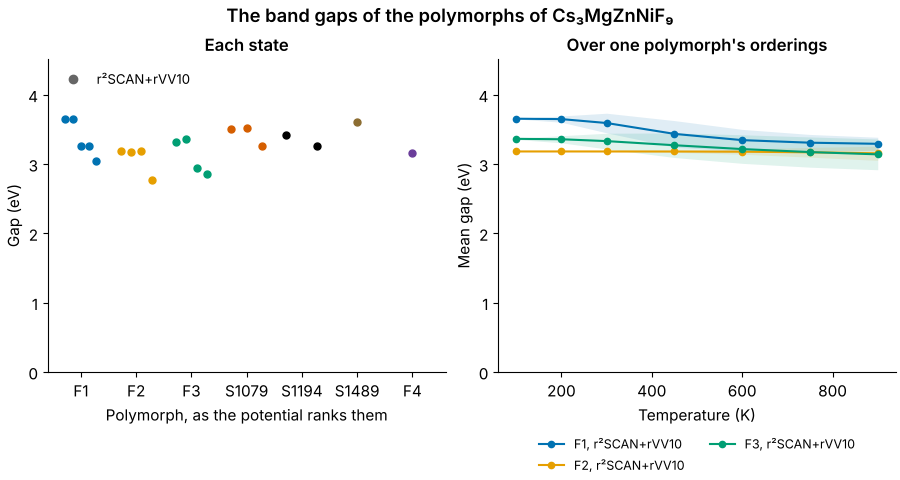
Left, the gaps of each polymorph's states that have DFT; in r²SCAN+rVV10 F1 has 3.04 to 3.65 eV, counting the cell that began quasirandom. Right, each polymorph with shared sites averaged over its own static orderings alone, with their spread shaded. In r²SCAN+rVV10 F1 has 3.59 eV at 300 K and 3.29 at 900 K; F2 has 3.18 eV at 300 K and 3.15 at 900 K; F3 has 3.33 eV at 300 K and 3.14 at 900 K.

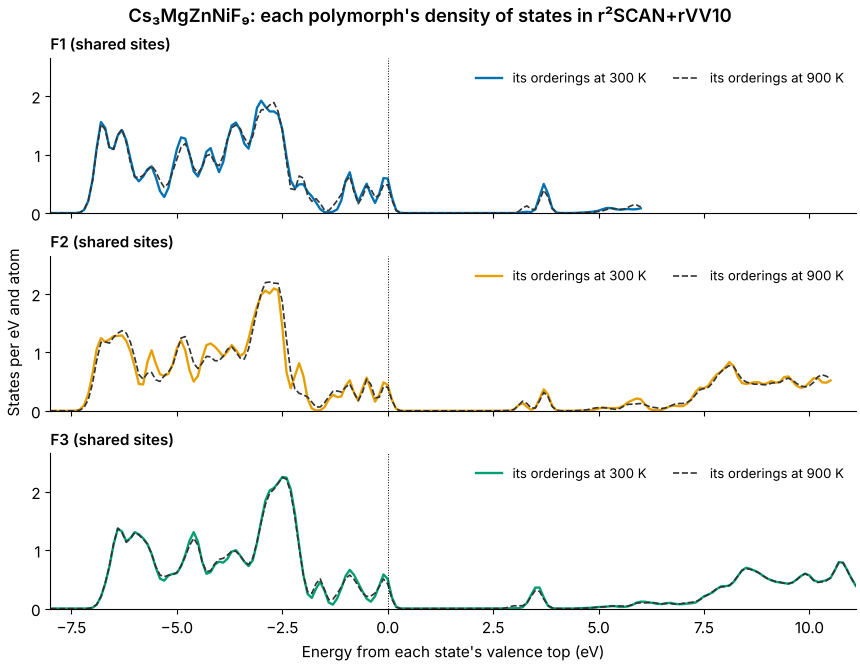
The density of states of F1, F2 and F3, the lowest 3 polymorphs in the potential at 300 K that have DFT. F1, F2 and F3 are each averaged over its own static orderings, as weighted at 300 and 900 K. Each state's valence top is put at 0, and each is smeared by 0.1 eV.
